# The search for the structures of CuBPbBr7

The nominal charges in CuBPbBr7 are Cu +2, B +3, Pb +2 and Br -1. A search relaxed 35206 starts, in cells of up to 60 atoms, and found 2959 distinct states, numbered from the lowest. These energies come from a learned interatomic potential, not from DFT, and are for static structures at zero pressure. They are in meV per atom above the lowest state. A structure is given by its space group, its conventional cell in Å and degrees, and one atom of each site, with its Wyckoff position and fractional coordinates. Wave vectors and meshes refer to the primitive cell that was calculated, which isn't always the one printed. An atom's neighbours are those within 1.2 times the distance of its nearest, with each distance scaled by the two atoms' covalent radii, and any within the sum of those radii.

## The course of the search

Of the states, 64 lie within 5 meV/atom of the lowest, 179 within 10, 1038 within 25, 2120 within 50 and 2959 within 100. After the first search, 3 more lineages each began from starts of their own, and then all were merged. Before the merger the first search ended at 0.0 meV/atom, and the others at +1.1, +4.7 and 0.0. No start reached the lowest state directly: it came from changing or reordering another. Within 50 meV/atom of it, starts reached 2120 states, 1448 of them only once and 213 twice. By the Chao1 estimate about 4895 more in that range were missed.

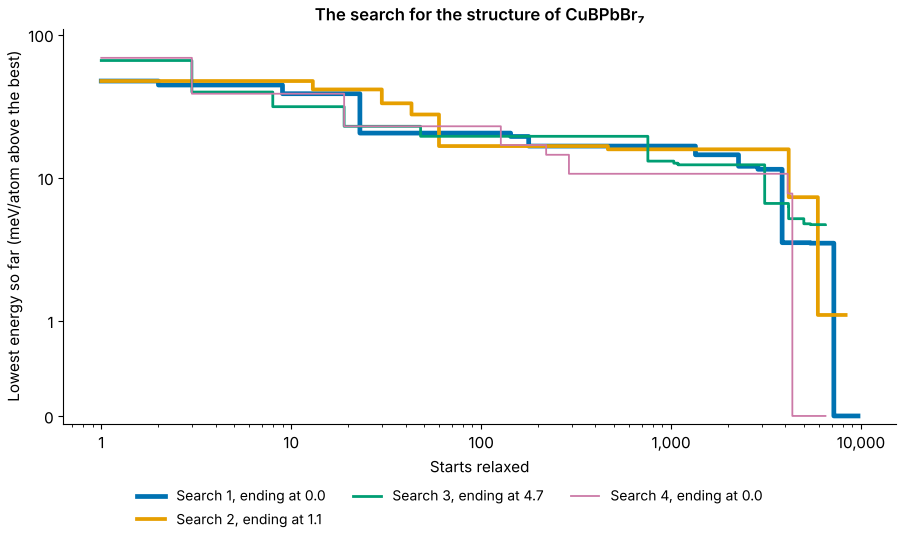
The lowest energy against the number of starts in 4 independent searches, which ended at 0.0, 1.1, 4.7 and 0.0 meV/atom above the lowest state. They were then merged, and 3,960 more starts, not shown, found nothing lower. The energy axis is linear up to 1 meV/atom and logarithmic above.

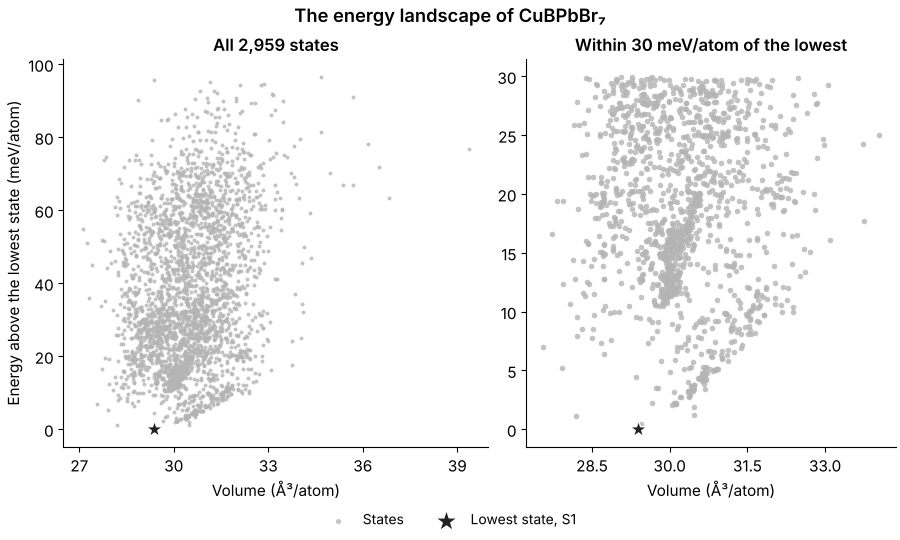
The energy and volume of the 2,959 states that the search relaxed fully, of which 1,368 lie within 30 meV/atom of the lowest. The lowest, S1, has space group P1 and 29.38 Å³/atom. Only the lower starts were followed to the end, so high states are under-counted.

## The low-lying structures

S1, with 20 atoms in the cell that was calculated:
P1; a 6.927, b 9.123, c 10.144, α 96.1, β 94.3, γ 111.7
Cu 0.912 0.998 0.506
Cu 0.410 0.997 0.494
B 0.832 0.350 0.162
B 0.492 0.645 0.837
Pb 0.056 0.747 0.938
Pb 0.267 0.247 0.061
Br 0.758 0.186 0.575
Br 0.565 0.810 0.425
Br 0.213 0.461 0.815
Br 0.111 0.534 0.184
Br 0.034 0.017 0.834
Br 0.290 0.978 0.165
Br 0.443 0.841 0.794
Br 0.649 0.405 0.286
Br 0.675 0.590 0.714
Br 0.881 0.154 0.206
Br 0.061 0.800 0.474
Br 0.262 0.196 0.525
Br 0.621 0.692 0.032
Br 0.703 0.303 0.968
Cu has 4 Br at 2.39–2.40 Å; B has 4 Br at 2.00–2.04 Å; Pb has 6 Br at 2.83–3.34 Å (uncounted ones from 3.40).
Volume 29.38 Å³/atom. Energy 0.0 meV/atom.
By those neighbours, the Cu polyhedra share edges with one another and form chains; no two B share an anion; the Pb polyhedra share edges with one another and form isolated groups. All the bonds between cations and anions together form chains.

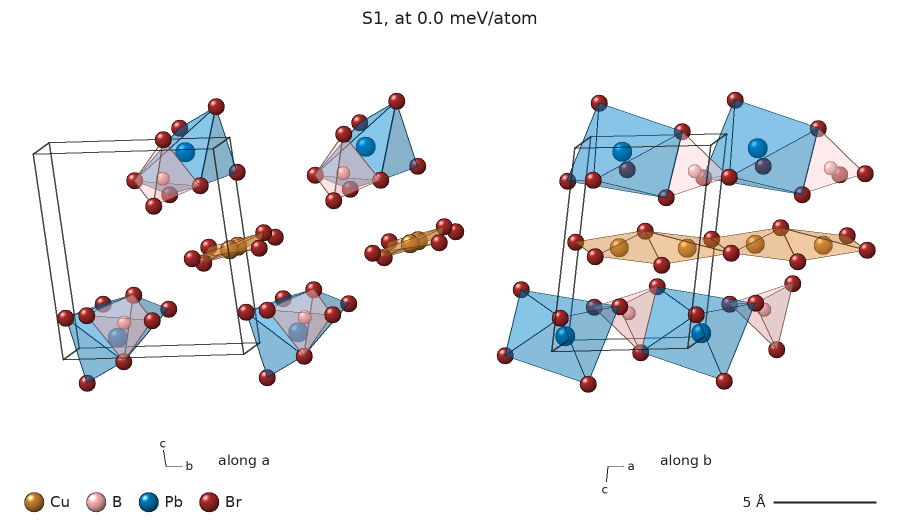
S1, at 0.0 meV/atom, seen along a (left) and along b (right), with its conventional cell outlined. Polyhedra are drawn round Cu, B and Pb.

S2, with 60 atoms in the cell that was calculated:
P1; a 6.930, b 9.129, c 30.449, α 96.9, β 91.5, γ 112.1
Cu 0.911 0.996 0.168
Cu 0.410 0.995 0.164
Cu 0.841 0.997 0.500
Cu 0.341 0.997 0.500
Cu 0.985 0.000 0.833
Cu 0.485 0.999 0.833
B 0.857 0.351 0.054
B 0.465 0.641 0.279
B 0.783 0.346 0.387
B 0.458 0.646 0.612
B 0.870 0.351 0.721
B 0.541 0.648 0.946
Pb 0.023 0.744 0.312
Pb 0.299 0.250 0.020
Pb 0.010 0.749 0.646
Pb 0.225 0.243 0.353
Pb 0.099 0.750 0.980
Pb 0.318 0.248 0.687
Br 0.753 0.184 0.191
Br 0.568 0.808 0.142
Br 0.186 0.457 0.271
Br 0.136 0.536 0.061
Br 0.011 0.014 0.277
Br 0.312 0.979 0.055
Br 0.422 0.838 0.264
Br 0.665 0.405 0.095
Br 0.657 0.587 0.238
Br 0.900 0.155 0.068
Br 0.060 0.798 0.158
Br 0.261 0.194 0.175
Br 0.656 0.693 0.011
Br 0.668 0.300 0.322
Br 0.688 0.185 0.524
Br 0.496 0.808 0.475
Br 0.403 0.692 0.677
Br 0.062 0.530 0.394
Br 0.694 0.843 0.598
Br 0.237 0.973 0.388
Br 0.282 0.018 0.611
Br 0.591 0.400 0.428
Br 0.204 0.593 0.571
Br 0.826 0.148 0.401
Br 0.991 0.799 0.491
Br 0.189 0.195 0.508
Br 0.581 0.688 0.343
Br 0.925 0.305 0.656
Br 0.830 0.188 0.858
Br 0.638 0.811 0.809
Br 0.262 0.464 0.938
Br 0.776 0.535 0.728
Br 0.087 0.020 0.945
Br 0.047 0.979 0.722
Br 0.498 0.845 0.932
Br 0.634 0.153 0.735
Br 0.733 0.594 0.905
Br 0.124 0.404 0.762
Br 0.137 0.801 0.825
Br 0.336 0.197 0.842
Br 0.553 0.462 0.605
Br 0.741 0.305 0.990
Cu has 4 Br at 2.39–2.41 Å; B has 4 Br at 2.00–2.04 Å; Pb has 6 Br at 2.83–3.35 Å (uncounted ones from 3.40).
Volume 29.44 Å³/atom. Energy +0.5 meV/atom.
By those neighbours, the Cu polyhedra share edges with one another and form chains; no two B share an anion; the Pb polyhedra share edges with one another and form isolated groups. All the bonds between cations and anions together form chains.

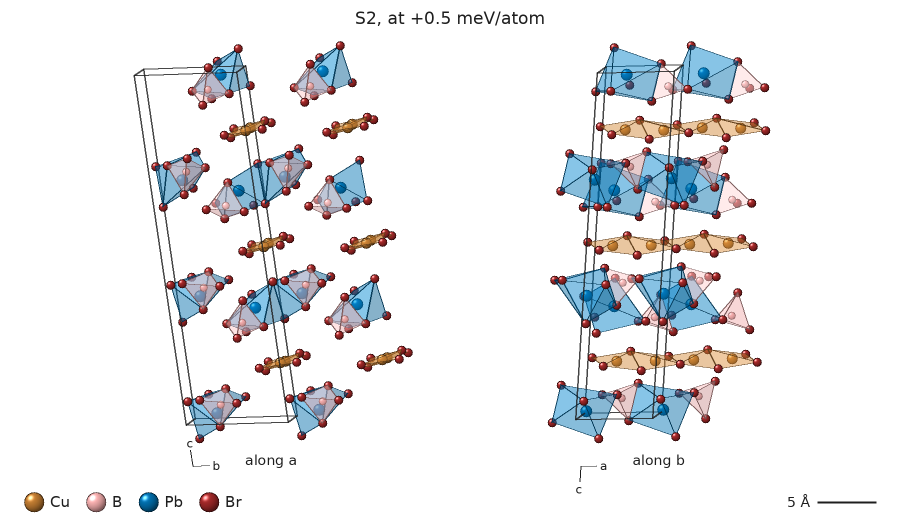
S2, at +0.5 meV/atom, seen along a (left) and along b (right), with its conventional cell outlined. Polyhedra are drawn round Cu, B and Pb.

S3, with 20 atoms in the cell that was calculated:
P-1; a 6.379, b 9.576, c 10.304, α 98.7, β 102.5, γ 109.0
Cu 2i 0.539 0.018 0.340
B 2i 0.340 0.511 0.232
Pb 2i 0.666 0.264 0.090
Br 2i 0.506 0.395 0.335
Br 2i 0.906 0.461 0.689
Br 2i 0.195 0.389 0.034
Br 2i 0.576 0.715 0.241
Br 2i 0.879 0.128 0.271
Br 2i 0.712 0.006 0.887
Br 2i 0.222 0.948 0.433
Cu has 4 Br at 2.37–2.46 Å; B has 4 Br at 1.99–2.03 Å; Pb has 5 Br at 2.79–3.22 Å.
Volume 28.19 Å³/atom. Energy +1.1 meV/atom.
By those neighbours, the Cu polyhedra share edges with one another and form isolated groups; no two B share an anion; the Pb polyhedra share edges with one another and form isolated groups. All the bonds between cations and anions together form sheets.

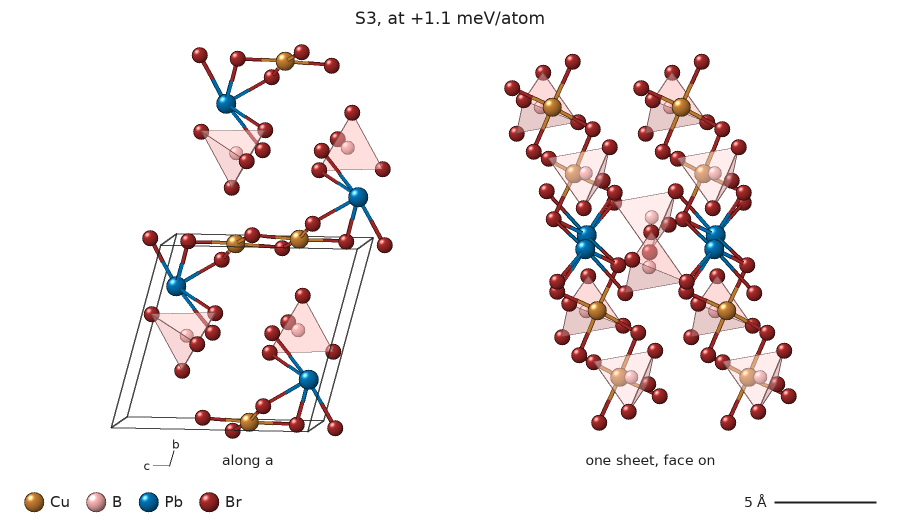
S3, at +1.1 meV/atom, seen along a (left) and as one sheet, face on (right), with its conventional cell outlined. Polyhedra are drawn round B.

S4, with 60 atoms in the cell that was calculated:
P1; a 4.209, b 18.494, c 24.198, α 103.6, β 91.3, γ 92.3
Cu 0.637 0.867 0.503
Cu 0.294 0.033 0.503
Cu 0.947 0.199 0.503
Cu 0.627 0.367 0.504
Cu 0.302 0.534 0.503
Cu 0.979 0.702 0.503
B 0.953 0.389 0.263
B 0.184 0.225 0.747
B 0.729 0.718 0.262
B 0.380 0.560 0.747
B 0.708 0.051 0.256
B 0.097 0.892 0.743
Pb 0.806 0.093 0.072
Pb 0.298 0.522 0.936
Pb 0.798 0.424 0.072
Pb 0.292 0.855 0.934
Pb 0.798 0.758 0.072
Pb 0.302 0.187 0.934
Br 0.303 0.284 0.821
Br 0.288 0.124 0.725
Br 0.859 0.938 0.695
Br 0.778 0.459 0.861
Br 0.946 0.114 0.564
Br 0.819 0.153 0.282
Br 0.816 0.329 0.191
Br 0.480 0.000 0.303
Br 0.327 0.158 0.146
Br 0.824 0.231 0.035
Br 0.634 0.951 0.441
Br 0.302 0.950 0.566
Br 0.287 0.117 0.441
Br 0.277 0.383 0.971
Br 0.261 0.619 0.818
Br 0.283 0.457 0.727
Br 0.958 0.269 0.696
Br 0.772 0.791 0.859
Br 0.287 0.449 0.565
Br 0.862 0.491 0.284
Br 0.831 0.660 0.190
Br 0.178 0.345 0.314
Br 0.317 0.487 0.148
Br 0.820 0.564 0.038
Br 0.955 0.283 0.442
Br 0.600 0.281 0.564
Br 0.655 0.453 0.443
Br 0.274 0.716 0.970
Br 0.253 0.950 0.815
Br 0.183 0.790 0.719
Br 0.595 0.607 0.696
Br 0.782 0.122 0.859
Br 0.630 0.782 0.564
Br 0.859 0.820 0.285
Br 0.827 0.996 0.184
Br 0.497 0.673 0.312
Br 0.317 0.821 0.148
Br 0.816 0.897 0.036
Br 0.307 0.617 0.441
Br 0.976 0.618 0.566
Br 0.988 0.786 0.442
Br 0.285 0.049 0.970
Cu has 4 Br at 2.39–2.42 Å; B has 3 Br at 1.89–1.90 Å; Pb has 5 Br at 2.84–3.20 Å.
Volume 30.47 Å³/atom. Energy +1.2 meV/atom.
By those neighbours, the Cu polyhedra share edges with one another and form chains; no two B share an anion; the Pb polyhedra share edges with one another and form chains. All the bonds between cations and anions together form isolated groups and chains.

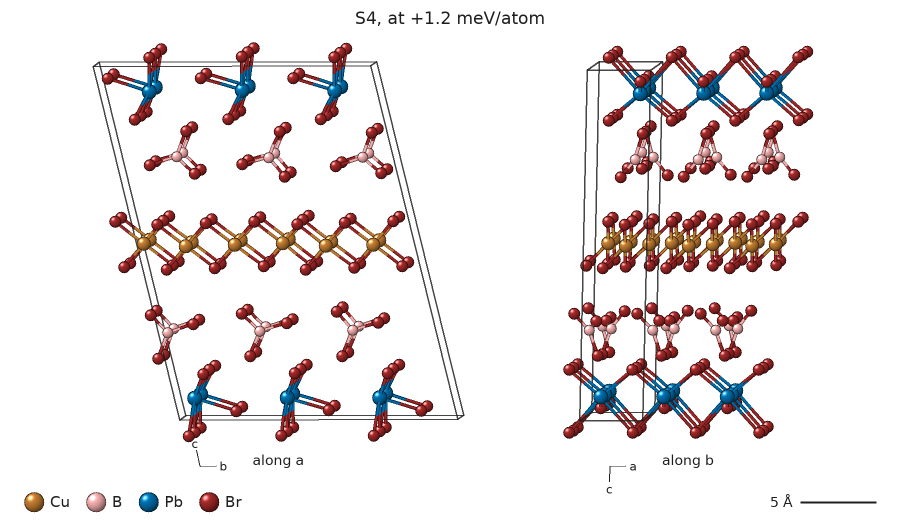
S4, at +1.2 meV/atom, seen along a (left) and along b (right), with its conventional cell outlined.

S5, with 60 atoms in the cell that was calculated:
P1; a 4.205, b 18.505, c 24.141, α 102.8, β 91.8, γ 92.4
Cu 0.651 0.872 0.504
Cu 0.313 0.038 0.502
Cu 0.968 0.203 0.501
Cu 0.641 0.371 0.502
Cu 0.314 0.539 0.505
Cu 0.989 0.706 0.505
B 0.725 0.377 0.261
B 0.189 0.226 0.747
B 0.761 0.716 0.262
B 0.385 0.562 0.748
B 0.759 0.046 0.256
B 0.109 0.894 0.743
Pb 0.823 0.089 0.072
Pb 0.311 0.521 0.937
Pb 0.816 0.423 0.075
Pb 0.309 0.854 0.934
Pb 0.819 0.755 0.072
Pb 0.317 0.187 0.934
Br 0.310 0.285 0.821
Br 0.293 0.126 0.726
Br 0.871 0.941 0.695
Br 0.788 0.459 0.862
Br 0.969 0.118 0.563
Br 0.892 0.147 0.281
Br 0.842 0.324 0.188
Br 0.524 0.997 0.304
Br 0.347 0.152 0.147
Br 0.844 0.229 0.036
Br 0.650 0.955 0.441
Br 0.320 0.955 0.566
Br 0.303 0.122 0.439
Br 0.291 0.382 0.973
Br 0.270 0.620 0.819
Br 0.284 0.459 0.728
Br 0.963 0.271 0.696
Br 0.785 0.792 0.859
Br 0.304 0.451 0.565
Br 0.843 0.479 0.287
Br 0.859 0.657 0.190
Br 0.489 0.325 0.307
Br 0.339 0.486 0.150
Br 0.838 0.563 0.039
Br 0.974 0.290 0.439
Br 0.622 0.283 0.561
Br 0.662 0.460 0.444
Br 0.291 0.715 0.970
Br 0.267 0.951 0.815
Br 0.194 0.792 0.720
Br 0.599 0.610 0.696
Br 0.793 0.123 0.860
Br 0.644 0.786 0.566
Br 0.891 0.817 0.284
Br 0.860 0.990 0.183
Br 0.532 0.670 0.313
Br 0.343 0.817 0.147
Br 0.838 0.894 0.035
Br 0.314 0.623 0.443
Br 0.989 0.622 0.568
Br 0.998 0.792 0.444
Br 0.298 0.048 0.970
Cu has 4 Br at 2.39–2.42 Å; B has 3 Br at 1.88–1.90 Å; Pb has 5 Br at 2.84–3.20 Å.
Volume 30.47 Å³/atom. Energy +1.9 meV/atom.
By those neighbours, the Cu polyhedra share edges with one another and form chains; no two B share an anion; the Pb polyhedra share edges with one another and form chains. All the bonds between cations and anions together form isolated groups and chains.

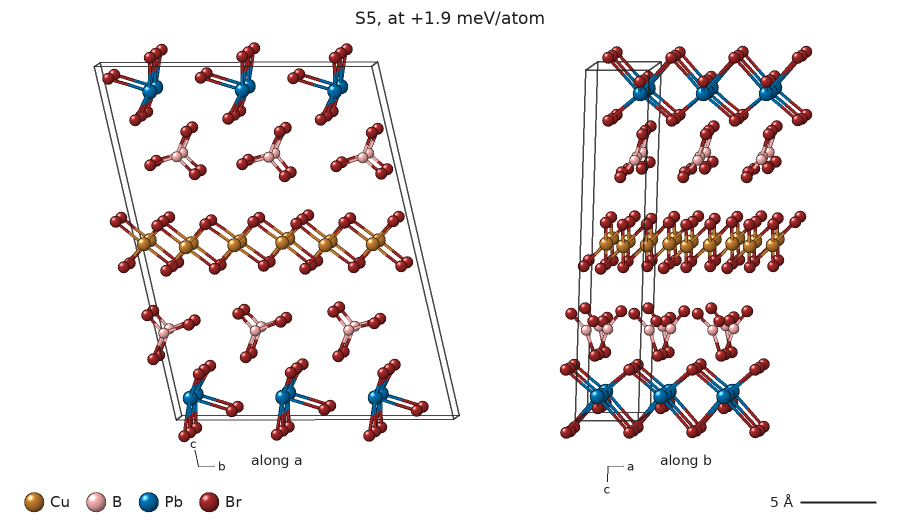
S5, at +1.9 meV/atom, seen along a (left) and along b (right), with its conventional cell outlined.

S6, with 20 atoms in the cell that was calculated:
P1; a 4.173, b 6.095, c 24.015, α 97.0, β 92.8, γ 96.8
Cu 0.860 0.356 0.000
Cu 0.355 0.853 0.000
B 0.613 0.757 0.762
B 0.603 0.461 0.238
Pb 0.419 0.374 0.565
Pb 0.792 0.850 0.434
Br 0.742 0.378 0.308
Br 0.740 0.747 0.218
Br 0.325 0.251 0.187
Br 0.277 0.913 0.357
Br 0.794 0.068 0.061
Br 0.474 0.470 0.781
Br 0.477 0.844 0.692
Br 0.891 0.964 0.814
Br 0.935 0.312 0.641
Br 0.323 0.893 0.536
Br 0.927 0.635 0.938
Br 0.420 0.141 0.940
Br 0.287 0.575 0.062
Br 0.889 0.331 0.462
Cu has 4 Br at 2.40–2.43 Å; B has 3 Br at 1.89–1.90 Å; Pb has 6 Br at 2.82–3.38 Å.
Volume 30.04 Å³/atom. Energy +2.0 meV/atom.
By those neighbours, the Cu polyhedra share edges with one another and form chains; no two B share an anion; the Pb polyhedra share corners and edges with one another and form sheets. All the bonds between cations and anions together form isolated groups, chains and sheets.

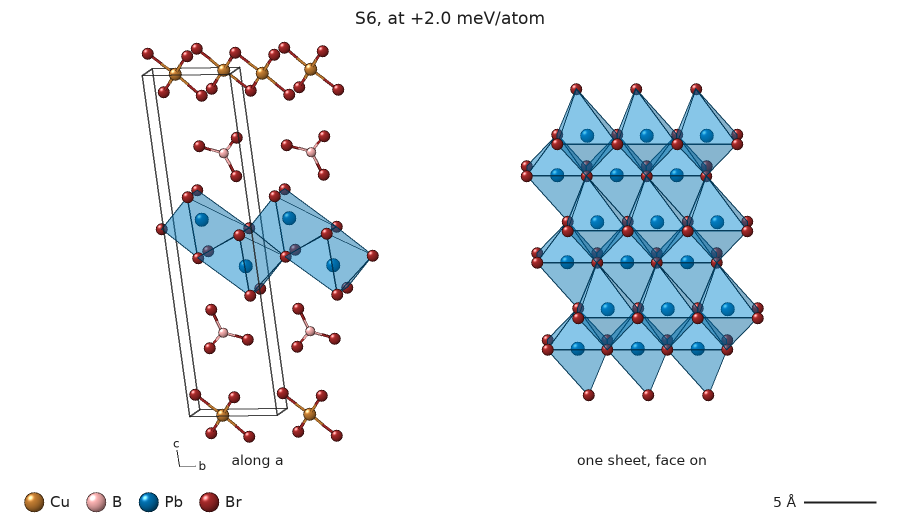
S6, at +2.0 meV/atom, seen along a (left) and as one sheet, face on (right), with its conventional cell outlined. Polyhedra are drawn round Pb.

S7, with 20 atoms in the cell that was calculated:
P-1; a 4.173, b 6.092, c 23.867, α 89.6, β 88.6, γ 83.1
Cu 1d 0.500 0.000 0.000
Cu 1c 0.000 0.500 0.000
B 2i 0.126 0.024 0.238
Pb 2i 0.219 0.732 0.435
Br 2i 0.772 0.854 0.693
Br 2i 0.725 0.272 0.781
Br 2i 0.126 0.794 0.814
Br 2i 0.259 0.363 0.642
Br 2i 0.594 0.685 0.939
Br 2i 0.303 0.263 0.462
Br 2i 0.899 0.812 0.062
Cu has 4 Br at 2.40–2.43 Å; B has 3 Br at 1.89–1.90 Å; Pb has 6 Br at 2.82–3.37 Å.
Volume 30.11 Å³/atom. Energy +2.1 meV/atom.
By those neighbours, the Cu polyhedra share edges with one another and form chains; no two B share an anion; the Pb polyhedra share corners and edges with one another and form sheets. All the bonds between cations and anions together form isolated groups, chains and sheets.

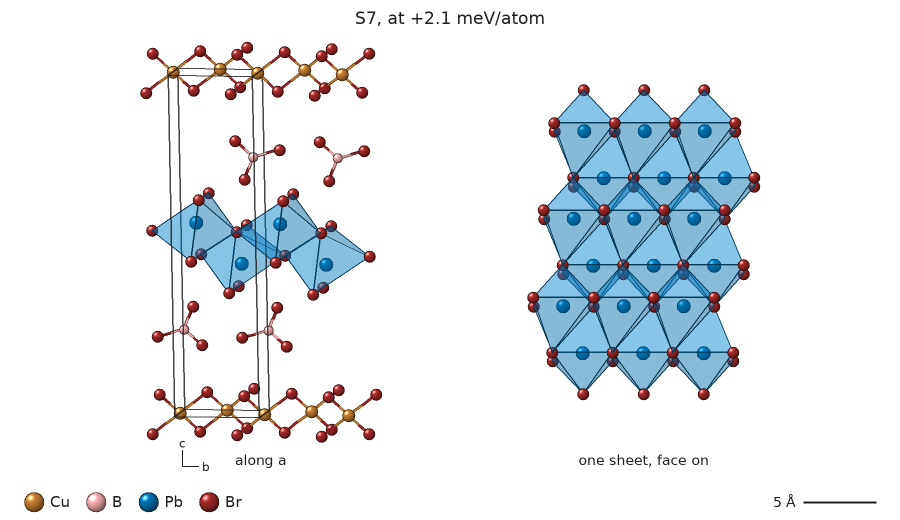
S7, at +2.1 meV/atom, seen along a (left) and as one sheet, face on (right), with its conventional cell outlined. Polyhedra are drawn round Pb.

S8, with 20 atoms in the cell that was calculated:
P1; a 4.172, b 6.094, c 23.960, α 85.9, β 85.7, γ 83.2
Cu 0.322 0.037 0.999
Cu 0.817 0.539 0.999
B 0.089 0.211 0.238
B 0.065 0.117 0.762
Pb 0.893 0.450 0.435
Pb 0.262 0.878 0.565
Br 0.204 0.256 0.692
Br 0.202 0.816 0.781
Br 0.786 0.287 0.813
Br 0.745 0.761 0.642
Br 0.257 0.370 0.939
Br 0.951 0.512 0.219
Br 0.952 0.072 0.308
Br 0.367 0.041 0.187
Br 0.411 0.567 0.359
Br 0.795 0.911 0.463
Br 0.387 0.708 0.061
Br 0.884 0.208 0.060
Br 0.750 0.866 0.938
Br 0.361 0.417 0.538
Cu has 4 Br at 2.40–2.43 Å; B has 3 Br at 1.89–1.90 Å; Pb has 6 Br at 2.82–3.37 Å.
Volume 30.10 Å³/atom. Energy +2.2 meV/atom.
By those neighbours, the Cu polyhedra share edges with one another and form chains; no two B share an anion; the Pb polyhedra share corners and edges with one another and form sheets. All the bonds between cations and anions together form isolated groups, chains and sheets.

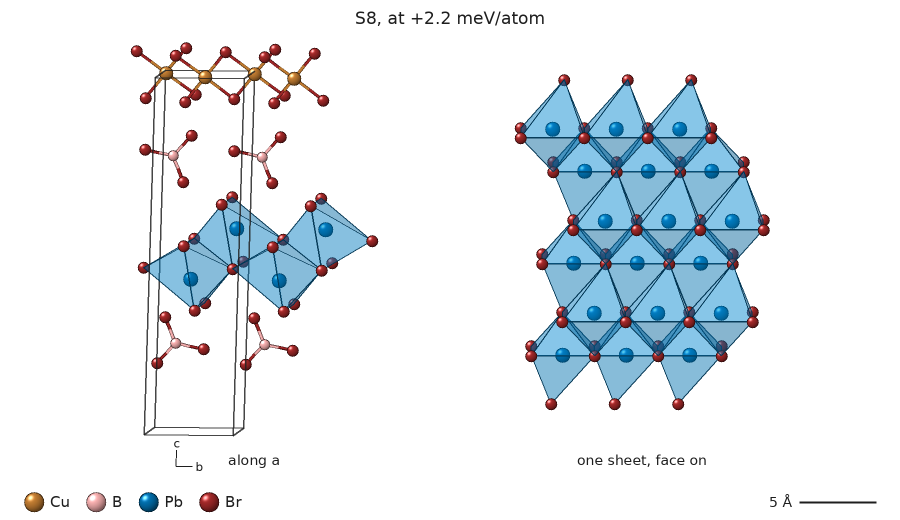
S8, at +2.2 meV/atom, seen along a (left) and as one sheet, face on (right), with its conventional cell outlined. Polyhedra are drawn round Pb.

S9, with 20 atoms in the cell that was calculated:
P1; a 4.174, b 6.089, c 23.953, α 89.8, β 85.1, γ 83.2
Cu 0.239 0.634 0.000
Cu 0.738 0.133 0.000
B 0.773 0.722 0.239
B 0.698 0.773 0.762
Pb 0.557 0.014 0.435
Pb 0.912 0.479 0.565
Br 0.841 0.893 0.693
Br 0.837 0.478 0.781
Br 0.413 0.956 0.814
Br 0.387 0.384 0.642
Br 0.856 0.815 0.940
Br 0.635 0.018 0.220
Br 0.629 0.601 0.308
Br 0.058 0.540 0.187
Br 0.083 0.111 0.359
Br 0.456 0.483 0.463
Br 0.118 0.951 0.062
Br 0.619 0.449 0.061
Br 0.361 0.319 0.939
Br 0.014 0.010 0.538
Cu has 4 Br at 2.40–2.43 Å; B has 3 Br at 1.89–1.90 Å; Pb has 6 Br at 2.82–3.37 Å.
Volume 30.12 Å³/atom. Energy +2.2 meV/atom.
By those neighbours, the Cu polyhedra share edges with one another and form chains; no two B share an anion; the Pb polyhedra share corners and edges with one another and form sheets. All the bonds between cations and anions together form isolated groups, chains and sheets.

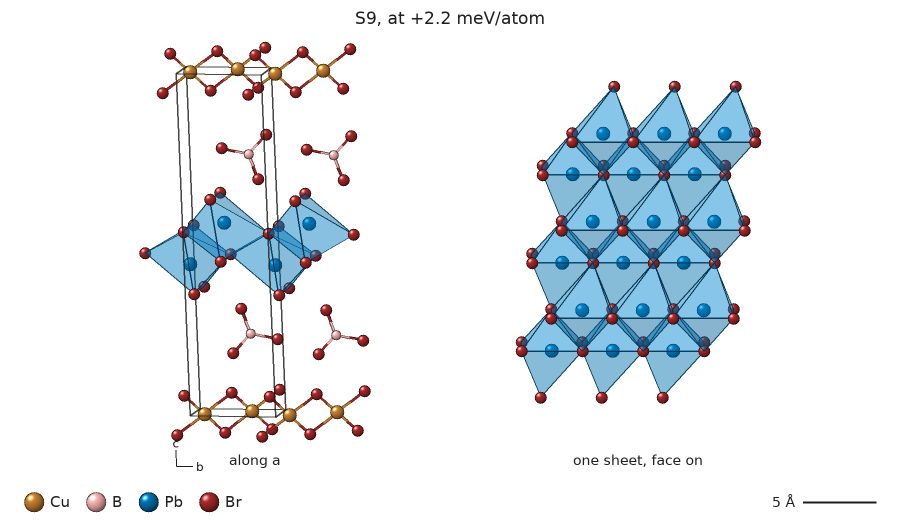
S9, at +2.2 meV/atom, seen along a (left) and as one sheet, face on (right), with its conventional cell outlined. Polyhedra are drawn round Pb.

S10, with 20 atoms in the cell that was calculated:
P1; a 4.176, b 6.088, c 24.025, α 83.1, β 89.2, γ 83.2
Cu 0.377 0.596 0.497
Cu 0.875 0.097 0.497
B 0.529 0.066 0.735
B 0.716 0.845 0.259
Pb 0.410 0.256 0.931
Pb 0.832 0.653 0.062
Br 0.825 0.000 0.189
Br 0.865 0.540 0.278
Br 0.457 0.001 0.310
Br 0.345 0.516 0.138
Br 0.467 0.312 0.435
Br 0.381 0.371 0.716
Br 0.419 0.910 0.804
Br 0.788 0.911 0.683
Br 0.324 0.710 0.960
Br 0.918 0.199 0.034
Br 0.288 0.882 0.557
Br 0.963 0.809 0.436
Br 0.786 0.382 0.558
Br 0.897 0.393 0.855
Cu has 4 Br at 2.40–2.43 Å; B has 3 Br at 1.89–1.90 Å; Pb has 6 Br at 2.82–3.37 Å.
Volume 30.11 Å³/atom. Energy +2.2 meV/atom.
By those neighbours, the Cu polyhedra share edges with one another and form chains; no two B share an anion; the Pb polyhedra share corners and edges with one another and form sheets. All the bonds between cations and anions together form isolated groups, chains and sheets.

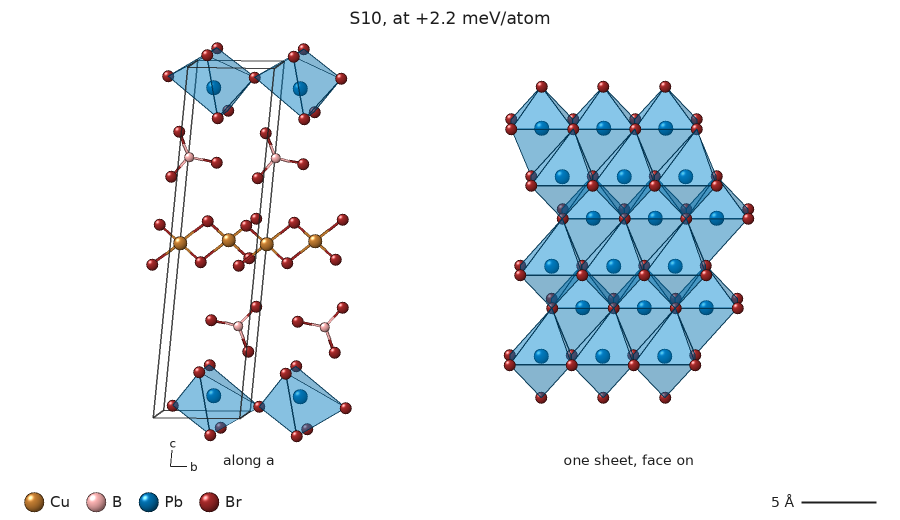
S10, at +2.2 meV/atom, seen along a (left) and as one sheet, face on (right), with its conventional cell outlined. Polyhedra are drawn round Pb.

S11, with 20 atoms in the cell that was calculated:
P1; a 4.177, b 6.088, c 23.871, α 86.4, β 89.5, γ 83.3
Cu 0.394 0.662 0.491
Cu 0.890 0.161 0.491
B 0.550 0.965 0.729
B 0.738 0.868 0.253
Pb 0.436 0.205 0.926
Pb 0.858 0.631 0.057
Br 0.848 0.007 0.183
Br 0.886 0.568 0.272
Br 0.477 0.037 0.304
Br 0.370 0.511 0.133
Br 0.485 0.364 0.429
Br 0.402 0.265 0.710
Br 0.441 0.826 0.799
Br 0.810 0.797 0.678
Br 0.351 0.666 0.954
Br 0.943 0.171 0.029
Br 0.304 0.964 0.552
Br 0.980 0.859 0.431
Br 0.800 0.459 0.553
Br 0.924 0.323 0.850
Cu has 4 Br at 2.40–2.43 Å; B has 3 Br at 1.89–1.90 Å; Pb has 6 Br at 2.82–3.37 Å.
Volume 30.08 Å³/atom. Energy +2.2 meV/atom.
By those neighbours, the Cu polyhedra share edges with one another and form chains; no two B share an anion; the Pb polyhedra share corners and edges with one another and form sheets. All the bonds between cations and anions together form isolated groups, chains and sheets.

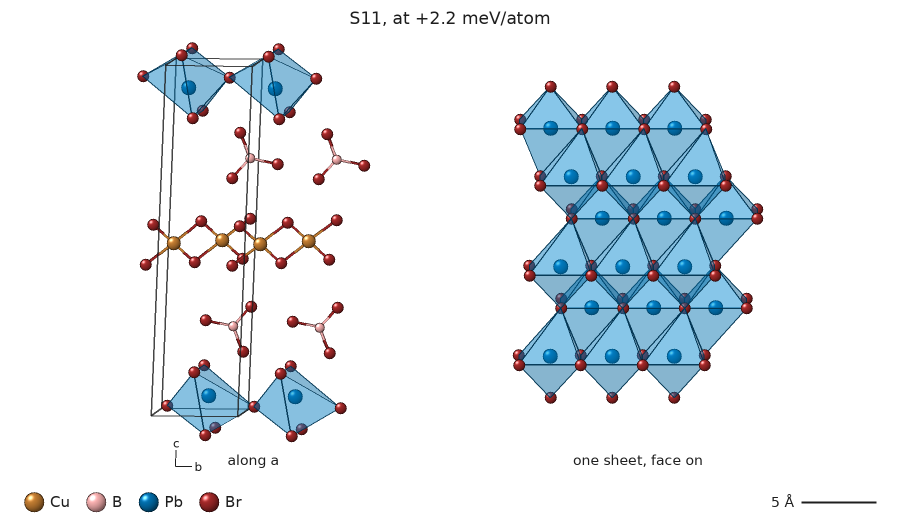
S11, at +2.2 meV/atom, seen along a (left) and as one sheet, face on (right), with its conventional cell outlined. Polyhedra are drawn round Pb.

S12, with 60 atoms in the cell that was calculated:
P1; a 6.925, b 9.222, c 30.370, α 97.4, β 91.6, γ 111.8
Cu 0.916 0.998 0.169
Cu 0.414 0.997 0.164
Cu 0.295 0.996 0.497
Cu 0.797 0.998 0.501
Cu 0.535 0.997 0.831
Cu 0.036 0.999 0.835
B 0.859 0.351 0.054
B 0.470 0.645 0.278
B 0.787 0.351 0.386
B 0.959 0.644 0.612
B 0.376 0.351 0.720
B 0.543 0.644 0.947
Pb 0.031 0.750 0.312
Pb 0.299 0.245 0.020
Pb 0.513 0.748 0.647
Pb 0.229 0.248 0.351
Pb 0.100 0.747 0.981
Pb 0.823 0.246 0.685
Br 0.757 0.185 0.191
Br 0.573 0.811 0.142
Br 0.191 0.463 0.271
Br 0.138 0.532 0.062
Br 0.012 0.014 0.276
Br 0.317 0.981 0.056
Br 0.427 0.839 0.264
Br 0.667 0.405 0.095
Br 0.662 0.590 0.237
Br 0.903 0.156 0.069
Br 0.065 0.802 0.158
Br 0.264 0.194 0.175
Br 0.658 0.694 0.012
Br 0.671 0.301 0.321
Br 0.148 0.192 0.516
Br 0.947 0.808 0.479
Br 0.909 0.693 0.677
Br 0.064 0.535 0.393
Br 0.195 0.836 0.597
Br 0.253 0.985 0.387
Br 0.789 0.009 0.611
Br 0.836 0.159 0.401
Br 0.701 0.590 0.572
Br 0.592 0.405 0.426
Br 0.451 0.802 0.482
Br 0.639 0.187 0.518
Br 0.587 0.691 0.343
Br 0.427 0.302 0.655
Br 0.385 0.187 0.853
Br 0.184 0.803 0.816
Br 0.266 0.460 0.939
Br 0.282 0.534 0.727
Br 0.078 0.010 0.946
Br 0.547 0.985 0.721
Br 0.493 0.835 0.931
Br 0.141 0.158 0.735
Br 0.737 0.589 0.906
Br 0.635 0.405 0.760
Br 0.693 0.808 0.814
Br 0.881 0.193 0.849
Br 0.053 0.461 0.605
Br 0.743 0.304 0.989
Cu has 4 Br at 2.38–2.41 Å; B has 4 Br at 2.00–2.04 Å; Pb has 6 Br at 2.83–3.38 Å (uncounted ones from 3.40).
Volume 29.66 Å³/atom. Energy +2.2 meV/atom.
By those neighbours, the Cu polyhedra share edges with one another and form chains; no two B share an anion; the Pb polyhedra share edges with one another and form isolated groups. All the bonds between cations and anions together form chains.

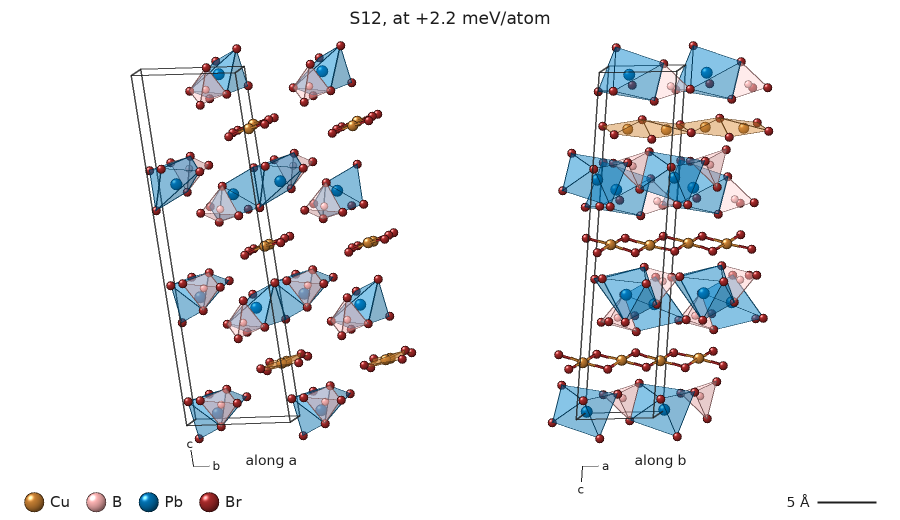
S12, at +2.2 meV/atom, seen along a (left) and along b (right), with its conventional cell outlined. Polyhedra are drawn round Cu, B and Pb where four to nine neighbours enclose it.

S13, with 20 atoms in the cell that was calculated:
P1; a 4.176, b 6.090, c 23.968, α 93.0, β 94.5, γ 96.8
Cu 0.052 0.006 0.503
Cu 0.552 0.506 0.503
B 0.593 0.090 0.266
B 0.514 0.922 0.742
Pb 0.376 0.753 0.069
Pb 0.732 0.260 0.939
Br 0.659 0.818 0.811
Br 0.653 0.213 0.723
Br 0.229 0.728 0.690
Br 0.206 0.338 0.862
Br 0.174 0.335 0.565
Br 0.455 0.799 0.285
Br 0.448 0.193 0.196
Br 0.878 0.284 0.317
Br 0.276 0.278 0.041
Br 0.833 0.735 0.967
Br 0.930 0.677 0.442
Br 0.671 0.837 0.564
Br 0.434 0.175 0.443
Br 0.902 0.673 0.145
Cu has 4 Br at 2.40–2.43 Å; B has 3 Br at 1.89–1.90 Å; Pb has 6 Br at 2.82–3.37 Å.
Volume 30.11 Å³/atom. Energy +2.3 meV/atom.
By those neighbours, the Cu polyhedra share edges with one another and form chains; no two B share an anion; the Pb polyhedra share corners and edges with one another and form sheets. All the bonds between cations and anions together form isolated groups, chains and sheets.

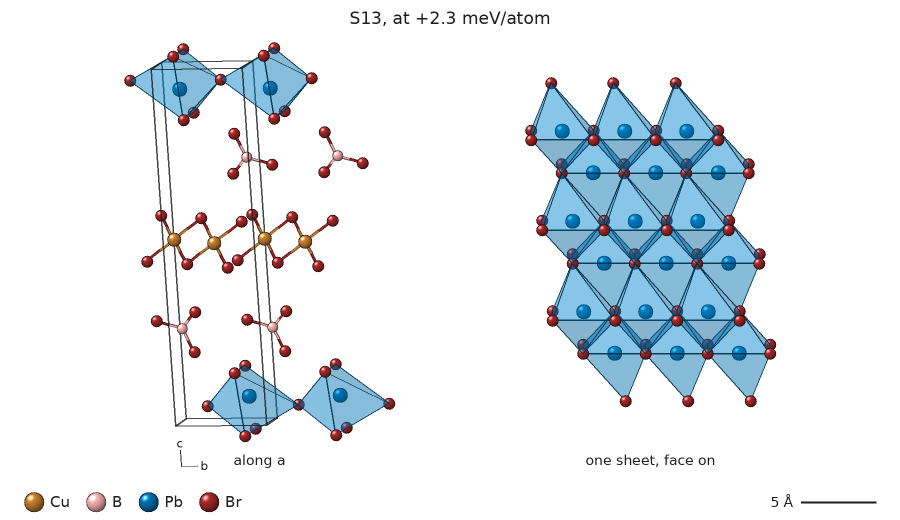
S13, at +2.3 meV/atom, seen along a (left) and as one sheet, face on (right), with its conventional cell outlined. Polyhedra are drawn round Pb.

S14, with 40 atoms in the cell that was calculated:
P1; a 4.169, b 12.185, c 24.056, α 84.9, β 86.6, γ 83.5
Cu 0.918 0.205 0.996
Cu 0.417 0.454 0.996
Cu 0.912 0.704 0.996
Cu 0.416 0.954 0.996
B 0.648 0.336 0.240
B 0.329 0.233 0.759
B 0.921 0.832 0.236
B 0.332 0.733 0.759
Pb 0.735 0.157 0.433
Pb 0.271 0.408 0.563
Pb 0.732 0.659 0.434
Pb 0.271 0.909 0.564
Br 0.237 0.184 0.690
Br 0.181 0.378 0.778
Br 0.572 0.134 0.810
Br 0.736 0.446 0.640
Br 0.018 0.056 0.936
Br 0.755 0.380 0.309
Br 0.415 0.441 0.190
Br 0.776 0.190 0.219
Br 0.271 0.116 0.357
Br 0.808 0.421 0.461
Br 0.814 0.351 0.057
Br 0.314 0.102 0.056
Br 0.528 0.308 0.935
Br 0.198 0.146 0.535
Br 0.242 0.684 0.689
Br 0.180 0.877 0.778
Br 0.576 0.633 0.810
Br 0.736 0.948 0.640
Br 0.021 0.555 0.936
Br 0.841 0.689 0.219
Br 0.770 0.888 0.305
Br 0.149 0.923 0.183
Br 0.266 0.623 0.357
Br 0.808 0.920 0.462
Br 0.801 0.850 0.057
Br 0.306 0.602 0.057
Br 0.523 0.808 0.934
Br 0.195 0.646 0.536
Cu has 4 Br at 2.39–2.43 Å; B has 3 Br at 1.89–1.90 Å; Pb has 5 or 6 Br at 2.82–3.38 Å (uncounted ones from 3.39).
Volume 30.19 Å³/atom. Energy +2.7 meV/atom.
By those neighbours, the Cu polyhedra share edges with one another and form chains; no two B share an anion; the Pb polyhedra share corners and edges with one another and form sheets. All the bonds between cations and anions together form isolated groups, chains and sheets.

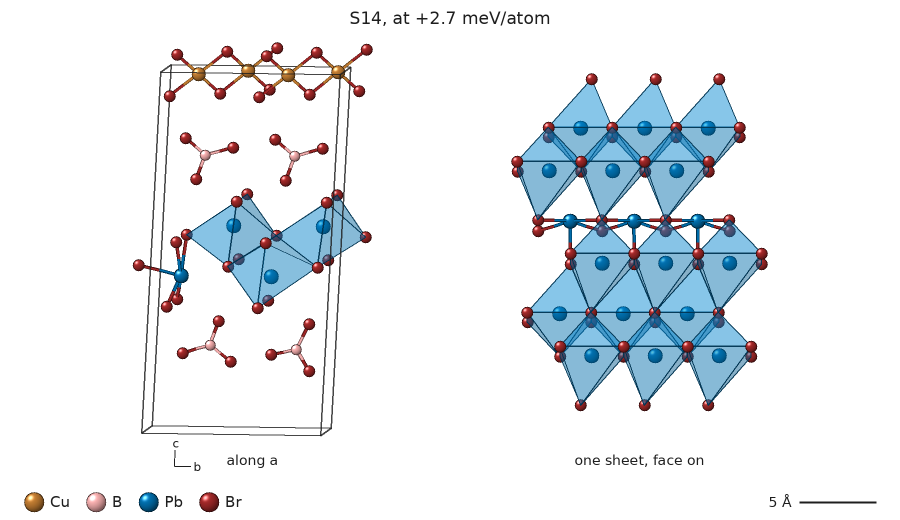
S14, at +2.7 meV/atom, seen along a (left) and as one sheet, face on (right), with its conventional cell outlined. Polyhedra are drawn round Pb where four to nine neighbours enclose it.

S15, with 40 atoms in the cell that was calculated:
P1; a 4.168, b 12.186, c 24.478, α 101.7, β 90.6, γ 96.5
Cu 0.587 0.967 0.998
Cu 0.092 0.217 0.998
Cu 0.586 0.467 0.998
Cu 0.085 0.718 0.998
B 0.886 0.878 0.762
B 0.957 0.144 0.242
B 0.881 0.378 0.762
B 0.214 0.648 0.238
Pb 0.724 0.153 0.566
Pb 0.122 0.870 0.437
Pb 0.732 0.653 0.567
Pb 0.132 0.371 0.435
Br 0.096 0.116 0.312
Br 0.127 0.787 0.222
Br 0.697 0.027 0.192
Br 0.618 0.887 0.360
Br 0.507 0.835 0.059
Br 0.742 0.238 0.781
Br 0.760 0.908 0.692
Br 0.154 0.991 0.812
Br 0.227 0.135 0.643
Br 0.635 0.908 0.539
Br 0.664 0.100 0.938
Br 0.167 0.347 0.936
Br 0.004 0.586 0.058
Br 0.211 0.115 0.465
Br 0.098 0.608 0.307
Br 0.078 0.284 0.222
Br 0.415 0.544 0.185
Br 0.631 0.393 0.360
Br 0.516 0.334 0.059
Br 0.746 0.738 0.781
Br 0.754 0.410 0.692
Br 0.151 0.490 0.812
Br 0.235 0.632 0.643
Br 0.645 0.408 0.537
Br 0.659 0.601 0.937
Br 0.169 0.848 0.937
Br 0.016 0.085 0.058
Br 0.219 0.616 0.465
Cu has 4 Br at 2.40–2.43 Å; B has 3 Br at 1.89–1.90 Å; Pb has 5 or 6 Br at 2.82–3.38 Å (uncounted ones from 3.39).
Volume 30.22 Å³/atom. Energy +2.7 meV/atom.
By those neighbours, the Cu polyhedra share edges with one another and form chains; no two B share an anion; the Pb polyhedra share corners and edges with one another and form sheets. All the bonds between cations and anions together form isolated groups, chains and sheets.

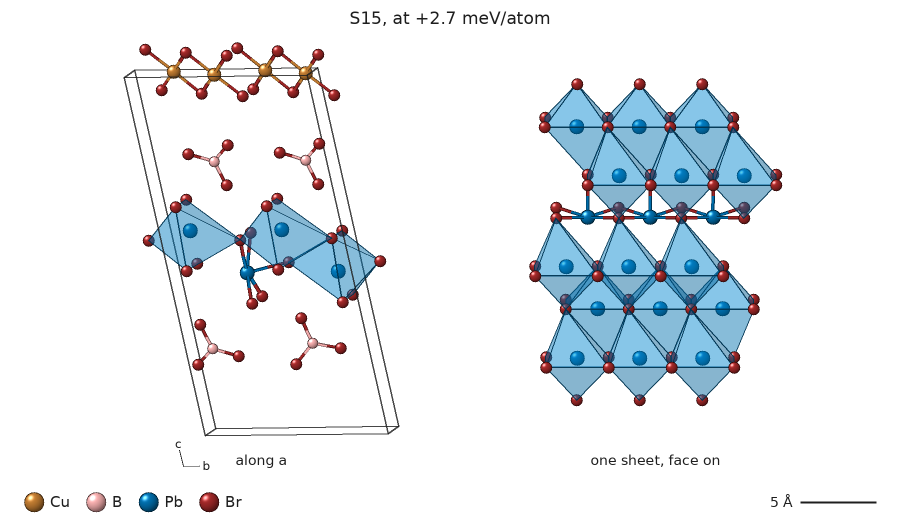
S15, at +2.7 meV/atom, seen along a (left) and as one sheet, face on (right), with its conventional cell outlined. Polyhedra are drawn round Pb where four to nine neighbours enclose it.

S16, with 20 atoms in the cell that was calculated:
P1; a 4.166, b 6.111, c 24.206, α 83.4, β 89.4, γ 82.9
Cu 0.767 0.621 0.006
Cu 0.264 0.124 0.006
B 0.615 0.995 0.242
B 0.023 0.778 0.765
Pb 0.500 0.197 0.438
Pb 0.922 0.600 0.566
Br 0.899 0.960 0.698
Br 0.944 0.479 0.777
Br 0.229 0.901 0.822
Br 0.436 0.471 0.642
Br 0.679 0.967 0.946
Br 0.470 0.299 0.223
Br 0.505 0.842 0.311
Br 0.872 0.836 0.191
Br 0.985 0.327 0.361
Br 0.411 0.653 0.464
Br 0.859 0.283 0.067
Br 0.352 0.778 0.066
Br 0.174 0.462 0.945
Br 0.009 0.144 0.540
Cu has 4 Br at 2.40–2.43 Å; B has 3 Br at 1.89–1.90 Å; Pb has 6 Br at 2.82–3.38 Å.
Volume 30.38 Å³/atom. Energy +2.8 meV/atom.
By those neighbours, the Cu polyhedra share edges with one another and form chains; no two B share an anion; the Pb polyhedra share corners and edges with one another and form sheets. All the bonds between cations and anions together form isolated groups, chains and sheets.

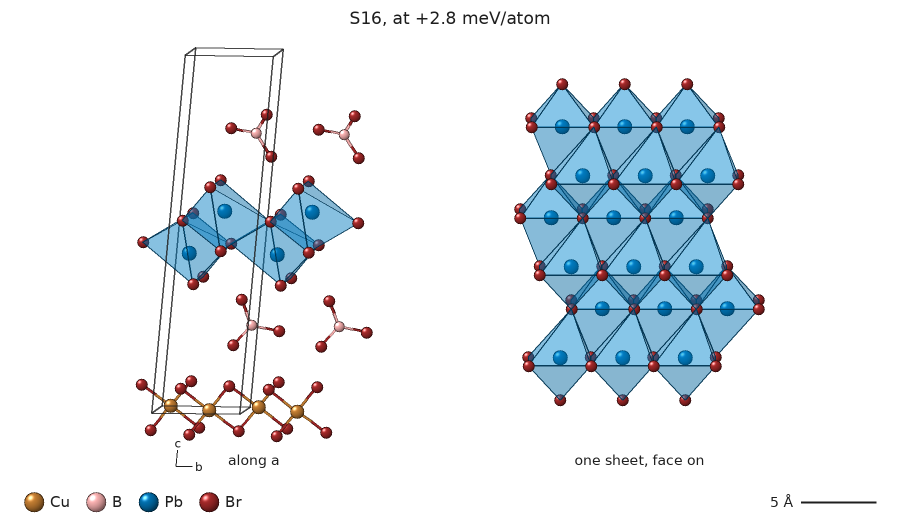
S16, at +2.8 meV/atom, seen along a (left) and as one sheet, face on (right), with its conventional cell outlined. Polyhedra are drawn round Pb.

S17, with 20 atoms in the cell that was calculated:
P1; a 4.167, b 6.111, c 24.124, α 90.1, β 94.7, γ 97.0
Cu 0.376 0.356 0.505
Cu 0.878 0.856 0.505
B 0.606 0.366 0.269
B 0.748 0.321 0.746
Pb 0.387 0.067 0.073
Pb 0.745 0.599 0.945
Br 0.657 0.174 0.813
Br 0.664 0.614 0.734
Br 0.927 0.169 0.689
Br 0.221 0.691 0.869
Br 0.320 0.044 0.565
Br 0.470 0.071 0.287
Br 0.461 0.483 0.200
Br 0.889 0.550 0.320
Br 0.911 0.975 0.149
Br 0.286 0.598 0.047
Br 0.433 0.669 0.445
Br 0.939 0.166 0.444
Br 0.815 0.547 0.566
Br 0.845 0.068 0.971
Cu has 4 Br at 2.40–2.43 Å; B has 3 Br at 1.89–1.90 Å; Pb has 6 Br at 2.82–3.38 Å.
Volume 30.38 Å³/atom. Energy +2.9 meV/atom.
By those neighbours, the Cu polyhedra share edges with one another and form chains; no two B share an anion; the Pb polyhedra share corners and edges with one another and form sheets. All the bonds between cations and anions together form isolated groups, chains and sheets.

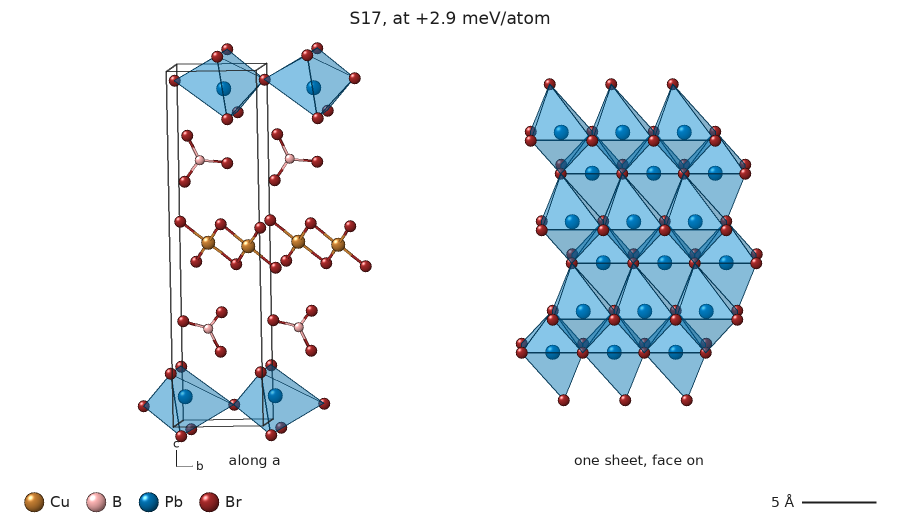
S17, at +2.9 meV/atom, seen along a (left) and as one sheet, face on (right), with its conventional cell outlined. Polyhedra are drawn round Pb.

S18, with 20 atoms in the cell that was calculated:
P1; a 4.165, b 6.110, c 24.200, α 93.7, β 94.5, γ 97.0
Cu 0.449 0.946 0.996
Cu 0.947 0.448 0.997
B 0.191 0.650 0.759
B 0.326 0.475 0.237
Pb 0.973 0.302 0.564
Pb 0.328 0.803 0.436
Br 0.236 0.346 0.304
Br 0.242 0.766 0.225
Br 0.503 0.309 0.180
Br 0.802 0.876 0.359
Br 0.388 0.653 0.057
Br 0.055 0.360 0.778
Br 0.045 0.749 0.690
Br 0.473 0.848 0.810
Br 0.499 0.227 0.640
Br 0.872 0.826 0.537
Br 0.507 0.244 0.935
Br 0.004 0.743 0.936
Br 0.892 0.149 0.056
Br 0.428 0.279 0.462
Cu has 4 Br at 2.40–2.43 Å; B has 3 Br at 1.89–1.90 Å; Pb has 6 Br at 2.82–3.38 Å.
Volume 30.39 Å³/atom. Energy +2.9 meV/atom.

S19, with 20 atoms in the cell that was calculated:
P1; a 4.169, b 6.115, c 24.150, α 84.9, β 85.3, γ 83.0
Cu 0.174 0.428 0.997
Cu 0.677 0.927 0.998
B 0.233 0.666 0.240
B 0.612 0.486 0.762
Pb 0.049 0.334 0.437
Pb 0.574 0.836 0.567
Br 0.529 0.389 0.692
Br 0.459 0.776 0.781
Br 0.850 0.288 0.812
Br 0.029 0.912 0.643
Br 0.564 0.225 0.058
Br 0.158 0.378 0.226
Br 0.082 0.790 0.308
Br 0.460 0.838 0.184
Br 0.595 0.259 0.361
Br 0.124 0.860 0.465
Br 0.793 0.636 0.936
Br 0.061 0.722 0.058
Br 0.286 0.131 0.938
Br 0.498 0.311 0.539
Cu has 4 Br at 2.40–2.43 Å; B has 3 Br at 1.89–1.90 Å; Pb has 5 Br at 2.82–3.23 Å.
Volume 30.35 Å³/atom. Energy +3.1 meV/atom.

S20, with 40 atoms in the cell that was calculated:
P1; a 4.171, b 12.182, c 24.014, α 96.7, β 91.2, γ 96.4
Cu 0.914 0.181 0.002
Cu 0.406 0.430 0.002
Cu 0.908 0.682 0.003
Cu 0.411 0.930 0.002
B 0.572 0.367 0.762
B 0.615 0.227 0.239
B 0.255 0.868 0.762
B 0.613 0.728 0.240
Pb 0.372 0.175 0.567
Pb 0.767 0.417 0.436
Pb 0.366 0.677 0.566
Pb 0.771 0.918 0.435
Br 0.744 0.184 0.309
Br 0.752 0.371 0.220
Br 0.346 0.124 0.189
Br 0.264 0.450 0.359
Br 0.838 0.036 0.063
Br 0.458 0.223 0.782
Br 0.424 0.406 0.692
Br 0.831 0.475 0.811
Br 0.874 0.139 0.643
Br 0.280 0.436 0.538
Br 0.991 0.322 0.940
Br 0.498 0.073 0.941
Br 0.333 0.288 0.064
Br 0.859 0.157 0.464
Br 0.738 0.685 0.310
Br 0.755 0.870 0.220
Br 0.344 0.624 0.189
Br 0.269 0.952 0.358
Br 0.834 0.536 0.063
Br 0.346 0.728 0.782
Br 0.380 0.915 0.693
Br 0.041 0.964 0.813
Br 0.869 0.645 0.643
Br 0.286 0.936 0.537
Br 0.987 0.822 0.941
Br 0.474 0.576 0.943
Br 0.327 0.790 0.065
Br 0.853 0.657 0.464
Cu has 4 Br at 2.40–2.44 Å; B has 3 Br at 1.89–1.90 Å; Pb has 5 or 6 Br at 2.82–3.38 Å (uncounted ones from 3.39).
Volume 30.09 Å³/atom. Energy +3.1 meV/atom.

S21, with 20 atoms in the cell that was calculated:
P1; a 4.170, b 6.112, c 24.055, α 87.1, β 88.9, γ 83.0
Cu 0.525 0.094 0.002
Cu 0.027 0.593 0.002
B 0.850 0.029 0.237
B 0.210 0.945 0.760
Pb 0.717 0.282 0.433
Pb 0.128 0.716 0.562
Br 0.093 0.104 0.692
Br 0.128 0.650 0.773
Br 0.410 0.088 0.816
Br 0.635 0.603 0.638
Br 0.443 0.420 0.941
Br 0.706 0.328 0.219
Br 0.733 0.895 0.307
Br 0.113 0.856 0.187
Br 0.210 0.393 0.357
Br 0.627 0.743 0.461
Br 0.606 0.765 0.062
Br 0.114 0.270 0.063
Br 0.942 0.920 0.942
Br 0.217 0.254 0.535
Cu has 4 Br at 2.40–2.43 Å; B has 3 Br at 1.89–1.90 Å; Pb has 5 or 6 Br at 2.82–3.39 Å (uncounted ones from 3.39).
Volume 30.38 Å³/atom. Energy +3.2 meV/atom.

S22, with 20 atoms in the cell that was calculated:
P1; a 4.170, b 6.109, c 24.031, α 91.0, β 91.7, γ 96.9
Cu 0.337 0.061 0.496
Cu 0.834 0.563 0.496
B 0.249 0.901 0.737
B 0.941 0.959 0.259
Pb 0.182 0.188 0.934
Pb 0.784 0.657 0.063
Br 0.818 0.076 0.190
Br 0.798 0.664 0.277
Br 0.210 0.143 0.310
Br 0.285 0.565 0.139
Br 0.234 0.742 0.435
Br 0.164 0.192 0.723
Br 0.138 0.762 0.805
Br 0.446 0.742 0.681
Br 0.681 0.281 0.858
Br 0.272 0.657 0.962
Br 0.439 0.380 0.557
Br 0.735 0.244 0.435
Br 0.931 0.884 0.556
Br 0.692 0.188 0.036
Cu has 4 Br at 2.40–2.43 Å; B has 3 Br at 1.89–1.90 Å; Pb has 5 or 6 Br at 2.82–3.39 Å (uncounted ones from 3.38).
Volume 30.37 Å³/atom. Energy +3.2 meV/atom.

S23, with 20 atoms in the cell that was calculated:
P1; a 4.170, b 6.112, c 24.190, α 95.9, β 93.2, γ 96.9
Cu 0.166 0.095 0.997
Cu 0.669 0.595 0.997
B 0.212 0.222 0.761
B 0.603 0.011 0.239
Pb 0.255 0.425 0.566
Pb 0.783 0.825 0.437
Br 0.752 0.185 0.307
Br 0.680 0.712 0.225
Br 0.376 0.141 0.183
Br 0.240 0.693 0.360
Br 0.279 0.437 0.058
Br 0.364 0.526 0.780
Br 0.297 0.073 0.691
Br 0.974 0.061 0.811
Br 0.799 0.558 0.642
Br 0.332 0.879 0.538
Br 0.053 0.754 0.936
Br 0.556 0.255 0.937
Br 0.781 0.936 0.058
Br 0.708 0.371 0.464
Cu has 4 Br at 2.39–2.43 Å; B has 3 Br at 1.89–1.90 Å; Pb has 5 Br at 2.82–3.23 Å.
Volume 30.37 Å³/atom. Energy +3.2 meV/atom.

S24, with 20 atoms in the cell that was calculated:
P1; a 4.171, b 6.113, c 24.066, α 94.4, β 91.4, γ 96.9
Cu 0.369 0.673 0.496
Cu 0.867 0.173 0.496
B 0.277 0.561 0.738
B 0.978 0.745 0.260
Pb 0.215 0.895 0.935
Pb 0.819 0.394 0.065
Br 0.854 0.842 0.190
Br 0.835 0.457 0.279
Br 0.248 0.944 0.311
Br 0.321 0.320 0.141
Br 0.265 0.341 0.435
Br 0.193 0.849 0.724
Br 0.166 0.438 0.806
Br 0.474 0.389 0.682
Br 0.712 0.969 0.859
Br 0.305 0.370 0.963
Br 0.472 0.006 0.558
Br 0.768 0.839 0.436
Br 0.964 0.508 0.556
Br 0.726 0.919 0.037
Cu has 4 Br at 2.40–2.43 Å; B has 3 Br at 1.89–1.90 Å; Pb has 5 Br at 2.82–3.23 Å.
Volume 30.35 Å³/atom. Energy +3.3 meV/atom.

S25, with 20 atoms in the cell that was calculated:
P1; a 4.165, b 6.108, c 24.280, α 84.7, β 85.5, γ 83.0
Cu 0.506 0.857 0.496
Cu 0.007 0.354 0.496
B 0.856 0.211 0.738
B 0.256 0.019 0.260
Pb 0.681 0.876 0.936
Pb 0.210 0.370 0.064
Br 0.174 0.917 0.192
Br 0.102 0.309 0.278
Br 0.495 0.823 0.311
Br 0.668 0.440 0.140
Br 0.441 0.190 0.435
Br 0.783 0.920 0.726
Br 0.705 0.338 0.805
Br 0.083 0.379 0.682
Br 0.757 0.399 0.963
Br 0.132 0.848 0.038
Br 0.570 0.522 0.556
Br 0.942 0.689 0.436
Br 0.071 0.020 0.557
Br 0.223 0.807 0.860
Cu has 4 Br at 2.40–2.43 Å; B has 3 Br at 1.89–1.90 Å; Pb has 6 Br at 2.82–3.37 Å.
Volume 30.45 Å³/atom. Energy +3.3 meV/atom.

S26, with 20 atoms in the cell that was calculated:
P1; a 4.166, b 6.107, c 24.133, α 87.6, β 88.6, γ 83.0
Cu 0.938 0.121 0.495
Cu 0.440 0.621 0.495
B 0.974 0.146 0.737
B 0.312 0.083 0.259
Pb 0.052 0.386 0.935
Pb 0.458 0.828 0.063
Br 0.428 0.218 0.191
Br 0.458 0.784 0.277
Br 0.047 0.253 0.311
Br 0.961 0.721 0.139
Br 0.035 0.816 0.435
Br 0.054 0.442 0.725
Br 0.091 0.987 0.804
Br 0.774 0.004 0.681
Br 0.962 0.850 0.962
Br 0.549 0.364 0.037
Br 0.843 0.426 0.556
Br 0.534 0.316 0.435
Br 0.344 0.925 0.555
Br 0.549 0.492 0.859
Cu has 4 Br at 2.40–2.43 Å; B has 3 Br at 1.89–1.90 Å; Pb has 6 Br at 2.82–3.37 Å.
Volume 30.44 Å³/atom. Energy +3.3 meV/atom.

S27, with 20 atoms in the cell that was calculated:
P1; a 4.170, b 6.107, c 24.238, α 95.8, β 93.0, γ 96.9
Cu 0.515 0.577 0.505
Cu 0.019 0.077 0.505
B 0.859 0.028 0.263
B 0.267 0.821 0.741
Pb 0.686 0.212 0.065
Pb 0.218 0.617 0.936
Br 0.184 0.972 0.810
Br 0.111 0.518 0.722
Br 0.507 0.980 0.690
Br 0.676 0.487 0.860
Br 0.448 0.291 0.566
Br 0.784 0.327 0.275
Br 0.710 0.851 0.195
Br 0.087 0.902 0.319
Br 0.762 0.668 0.038
Br 0.140 0.161 0.963
Br 0.581 0.866 0.445
Br 0.952 0.787 0.565
Br 0.084 0.365 0.444
Br 0.227 0.341 0.141
Cu has 4 Br at 2.40–2.43 Å; B has 3 Br at 1.89–1.90 Å; Pb has 6 Br at 2.82–3.38 Å.
Volume 30.42 Å³/atom. Energy +3.4 meV/atom.

S28, with 60 atoms in the cell that was calculated:
P1; a 6.093, b 12.485, c 24.359, α 89.1, β 83.4, γ 83.1
Cu 0.827 0.826 0.997
Cu 0.329 0.990 0.997
Cu 0.828 0.493 0.997
Cu 0.330 0.659 0.998
Cu 0.827 0.159 0.997
Cu 0.329 0.325 0.998
B 0.966 0.711 0.763
B 0.155 0.915 0.238
B 0.965 0.378 0.762
B 0.166 0.579 0.237
B 0.967 0.045 0.763
B 0.848 0.251 0.236
Pb 0.753 0.754 0.564
Pb 0.345 0.948 0.438
Pb 0.759 0.421 0.565
Pb 0.334 0.615 0.440
Pb 0.767 0.085 0.566
Pb 0.358 0.278 0.442
Br 0.972 0.955 0.304
Br 0.455 0.941 0.227
Br 0.034 0.846 0.181
Br 0.461 0.776 0.362
Br 0.488 0.855 0.058
Br 0.661 0.761 0.781
Br 0.122 0.748 0.695
Br 0.122 0.959 0.814
Br 0.642 0.922 0.642
Br 0.292 0.786 0.541
Br 0.172 0.797 0.938
Br 0.667 0.961 0.936
Br 0.985 0.688 0.058
Br 0.805 0.919 0.462
Br 0.973 0.624 0.301
Br 0.462 0.613 0.227
Br 0.060 0.499 0.182
Br 0.434 0.446 0.363
Br 0.489 0.523 0.059
Br 0.660 0.427 0.780
Br 0.121 0.414 0.694
Br 0.121 0.624 0.814
Br 0.639 0.591 0.641
Br 0.296 0.450 0.541
Br 0.173 0.464 0.938
Br 0.668 0.629 0.937
Br 0.984 0.354 0.057
Br 0.797 0.584 0.463
Br 0.955 0.284 0.303
Br 0.045 0.175 0.179
Br 0.548 0.291 0.224
Br 0.452 0.114 0.361
Br 0.488 0.189 0.059
Br 0.661 0.094 0.780
Br 0.123 0.081 0.694
Br 0.121 0.292 0.814
Br 0.640 0.255 0.641
Br 0.307 0.113 0.541
Br 0.172 0.131 0.938
Br 0.667 0.295 0.937
Br 0.984 0.019 0.056
Br 0.823 0.251 0.464
Cu has 4 Br at 2.40–2.43 Å; B has 3 Br at 1.89–1.90 Å; Pb has 6 Br at 2.81–3.34 Å.
Volume 30.46 Å³/atom. Energy +3.5 meV/atom.

S33, with 20 atoms in the cell that was calculated:
P1; a 4.151, b 6.079, c 24.483, α 96.6, β 91.8, γ 96.8
Cu 0.472 0.957 0.505
Cu 0.976 0.460 0.505
B 0.761 0.879 0.270
B 0.197 0.006 0.741
Pb 0.580 0.383 0.063
Pb 0.124 0.803 0.940
Br 0.109 0.167 0.808
Br 0.043 0.699 0.724
Br 0.441 0.156 0.689
Br 0.594 0.690 0.863
Br 0.400 0.674 0.566
Br 0.032 0.079 0.322
Br 0.641 0.974 0.202
Br 0.614 0.588 0.286
Br 0.656 0.854 0.042
Br 0.043 0.338 0.961
Br 0.542 0.246 0.446
Br 0.903 0.172 0.565
Br 0.049 0.741 0.444
Br 0.102 0.453 0.142
Cu has 4 Br at 2.40–2.42 Å; B has 3 Br at 1.89–1.90 Å; Pb has 6 Br at 2.81–3.29 Å.
Volume 30.43 Å³/atom. Energy +3.6 meV/atom.
By those neighbours, the Cu polyhedra share edges with one another and form chains; no two B share an anion; the Pb polyhedra share corners and edges with one another and form sheets. All the bonds between cations and anions together form isolated groups, chains and sheets.

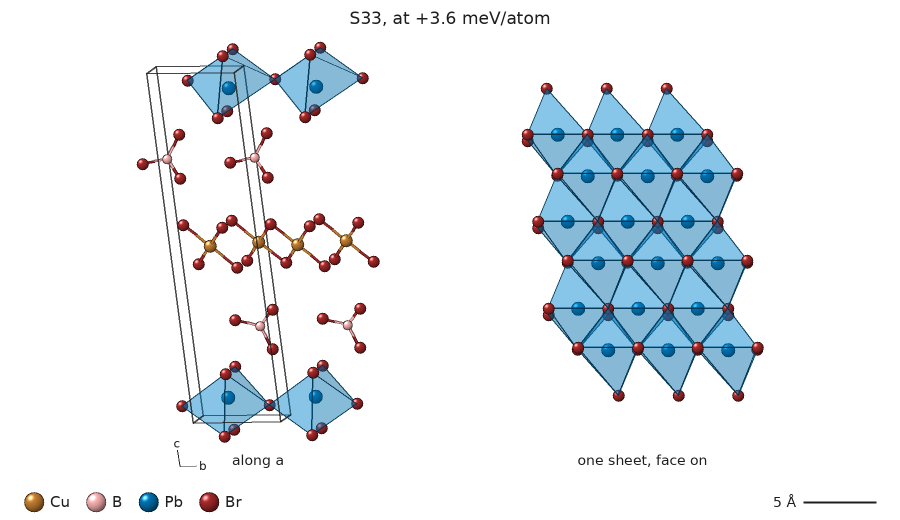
S33, at +3.6 meV/atom, seen along a (left) and as one sheet, face on (right), with its conventional cell outlined. Polyhedra are drawn round Pb.

S49, with 20 atoms in the cell that was calculated:
P1; a 4.155, b 6.083, c 24.408, α 88.1, β 87.7, γ 83.2
Cu 0.768 0.638 0.504
Cu 0.268 0.138 0.504
B 0.570 0.542 0.268
B 0.057 0.758 0.738
Pb 0.693 0.951 0.059
Pb 0.139 0.438 0.935
Br 0.150 0.874 0.806
Br 0.211 0.463 0.720
Br 0.809 0.942 0.687
Br 0.665 0.363 0.858
Br 0.846 0.318 0.564
Br 0.313 0.805 0.290
Br 0.665 0.489 0.193
Br 0.732 0.328 0.321
Br 0.170 0.009 0.136
Br 0.612 0.428 0.036
Br 0.690 0.959 0.443
Br 0.343 0.816 0.563
Br 0.193 0.460 0.445
Br 0.223 0.962 0.958
Cu has 4 Br at 2.40–2.43 Å; B has 3 Br at 1.89–1.90 Å; Pb has 6 Br at 2.82–3.32 Å.
Volume 30.59 Å³/atom. Energy +4.3 meV/atom.
By those neighbours, the Cu polyhedra share edges with one another and form chains; no two B share an anion; the Pb polyhedra share corners and edges with one another and form sheets. All the bonds between cations and anions together form isolated groups, chains and sheets.

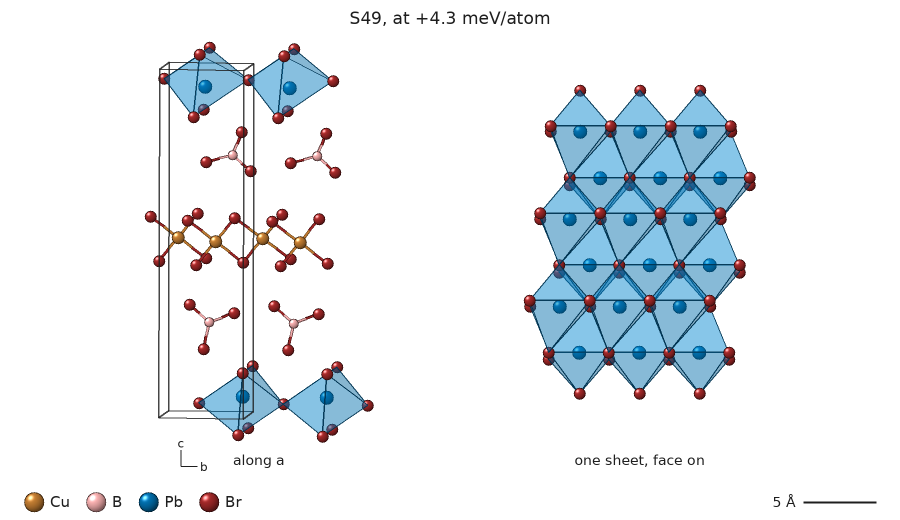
S49, at +4.3 meV/atom, seen along a (left) and as one sheet, face on (right), with its conventional cell outlined. Polyhedra are drawn round Pb.

S50, with 40 atoms in the cell that was calculated:
P1; a 4.151, b 12.211, c 24.373, α 85.9, β 87.5, γ 82.8
Cu 0.945 0.205 0.993
Cu 0.440 0.453 0.996
Cu 0.935 0.703 0.996
Cu 0.444 0.953 0.995
B 0.619 0.363 0.240
B 0.340 0.222 0.760
B 0.973 0.870 0.229
B 0.328 0.719 0.762
Pb 0.666 0.148 0.437
Pb 0.276 0.393 0.563
Pb 0.721 0.649 0.440
Pb 0.228 0.896 0.563
Br 0.252 0.169 0.692
Br 0.186 0.367 0.778
Br 0.586 0.125 0.812
Br 0.748 0.429 0.639
Br 0.040 0.053 0.935
Br 0.685 0.379 0.315
Br 0.714 0.477 0.187
Br 0.458 0.235 0.217
Br 0.194 0.111 0.362
Br 0.809 0.408 0.461
Br 0.843 0.351 0.055
Br 0.356 0.107 0.053
Br 0.549 0.308 0.933
Br 0.136 0.135 0.539
Br 0.233 0.665 0.694
Br 0.178 0.866 0.778
Br 0.576 0.624 0.813
Br 0.702 0.923 0.640
Br 0.036 0.554 0.937
Br 0.117 0.724 0.210
Br 0.726 0.897 0.295
Br 0.075 0.990 0.180
Br 0.241 0.639 0.361
Br 0.751 0.909 0.462
Br 0.834 0.852 0.057
Br 0.331 0.601 0.057
Br 0.542 0.805 0.935
Br 0.194 0.633 0.541
Cu has 4 Br at 2.39–2.43 Å; B has 3 Br at 1.89–1.90 Å; Pb has 5 or 6 Br at 2.81–3.37 Å (uncounted ones from 3.39).
Volume 30.55 Å³/atom. Energy +4.4 meV/atom.
By those neighbours, the Cu polyhedra share edges with one another and form chains; no two B share an anion; the Pb polyhedra share corners and edges with one another and form sheets. All the bonds between cations and anions together form isolated groups, chains and sheets.

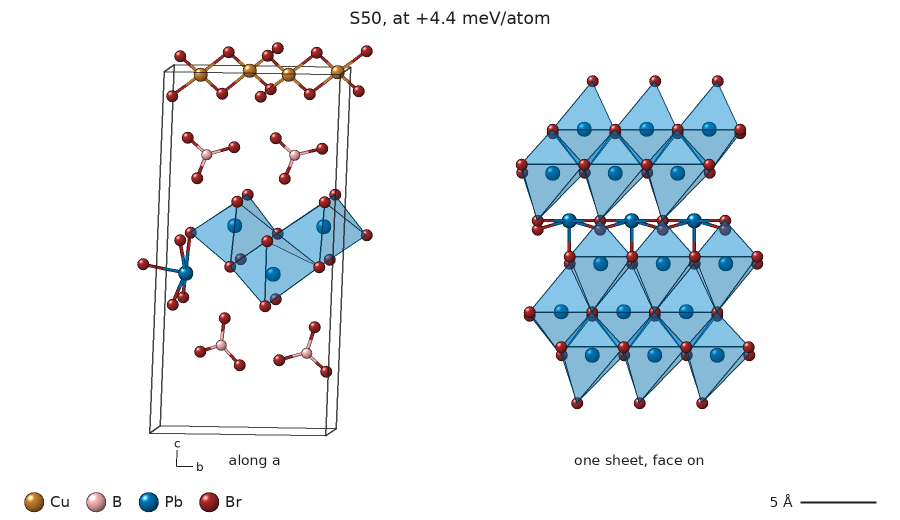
S50, at +4.4 meV/atom, seen along a (left) and as one sheet, face on (right), with its conventional cell outlined. Polyhedra are drawn round Pb where four to nine neighbours enclose it.

The lowest state's formation energy from the elements is -0.614 eV per atom. It lies at +28.2 meV/atom against the lowest mixture of the competing phases that were tried. At 0 K in this potential, CuBPbBr7 is unstable against decomposition into BBr3, CuBr2 and PbBr2. In this potential, at 100 and 200 K CuBPbBr7 is unstable, and would split into BBr3, CuBr2 and PbBr2; at 300 and 450 K it is unstable, and would split into CuBr2, PbBr2 and BBr3 gas; at 600, 750 and 900 K it is unstable, and would split into CuBr, PbBr2, BBr3 gas and Br2 gas.
